# The search for the structures of Ba4SnW3O14

The nominal charges in Ba4SnW3O14 are Ba +2, Sn +2, W +6 and O -2. A search relaxed 29753 starts, in cells of up to 44 atoms, and found 2499 distinct states, numbered from the lowest. These energies come from a learned interatomic potential, not from DFT, and are for static structures at zero pressure. They are in meV per atom above the lowest state. A structure is given by its space group, its conventional cell in Å and degrees, and one atom of each site, with its Wyckoff position and fractional coordinates. Wave vectors and meshes refer to the primitive cell that was calculated, which isn't always the one printed. An atom's neighbours are those within 1.2 times the distance of its nearest, with each distance scaled by the two atoms' covalent radii, and any within the sum of those radii.

## The course of the search

Of the states, 12 lie within 5 meV/atom of the lowest, 33 within 10, 231 within 25, 1241 within 50 and 2041 within 100. After the first search, 3 more lineages each began from starts of their own, and then all were merged. Before the merger the first search ended at 0.0 meV/atom, and the others at 0.0, 0.0 and 0.0. Of the single starts from known types or random cells, 4 relaxed straight to the lowest state, or were merged with one that did; a search can also get there by changing other states. Within 50 meV/atom of it, starts reached 1240 states, 795 of them only once and 144 twice. By the Chao1 estimate about 2177 more in that range were missed.

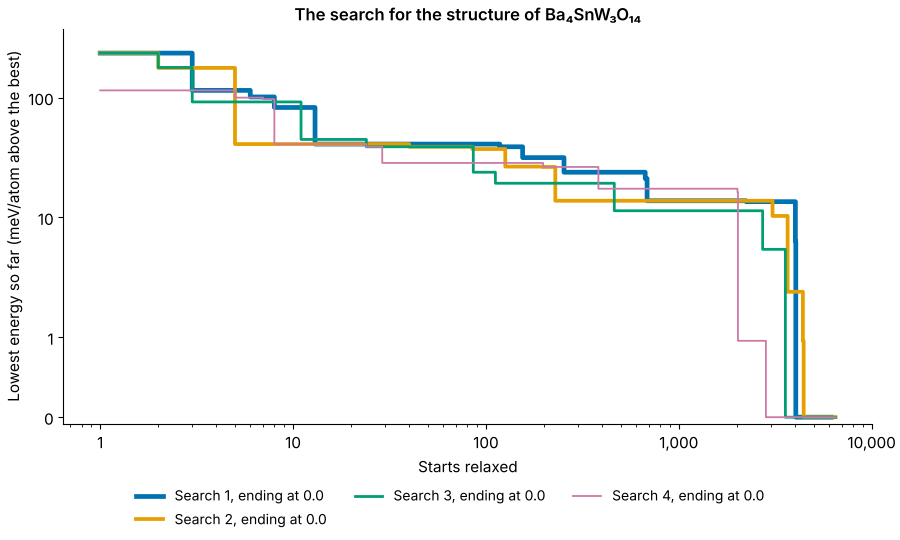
The lowest energy against the number of starts in 4 independent searches, which ended at 0.0, 0.0, 0.0 and 0.0 meV/atom above the lowest state. They were then merged, and 3,960 more starts, not shown, found nothing lower. The energy axis is linear up to 1 meV/atom and logarithmic above.

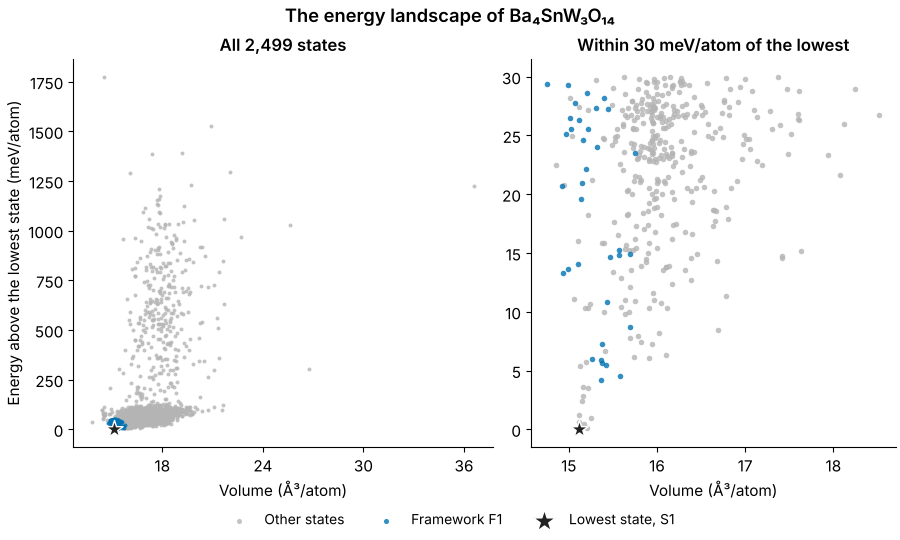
The energy and volume of the 2,499 states that the search relaxed fully, of which 384 lie within 30 meV/atom of the lowest. The lowest, S1, has space group Cm and 15.12 Å³/atom. Only the lower starts were followed to the end, so high states are under-counted. A framework's colour marks any state that loosely matches its geometry, in a cell of any size.

## The low-lying structures

S1, with 22 atoms in the cell that was calculated:
Cm; a 8.456, b 11.554, c 7.152, α 90.0, β 107.8, γ 90.0
Ba 2a 0.003 0.000 0.069
Ba 2a 0.466 0.000 0.020
Ba 4b 0.328 0.740 0.529
Sn 2a 0.569 0.000 0.572
W 2a 0.098 0.000 0.587
W 4b 0.739 0.248 0.988
O 4b 0.728 0.130 0.149
O 4b 0.169 0.125 0.807
O 4b 0.444 0.269 0.966
O 4b 0.282 0.856 0.183
O 4b 0.626 0.854 0.753
O 2a 0.338 0.000 0.624
O 2a 0.900 0.000 0.645
O 4b 0.556 0.381 0.415
Ba has 7 to 11 O at 2.60–3.13 Å (uncounted ones from 3.13); Sn has 3 O at 2.09–2.10 Å; W has 5 or 6 O at 1.80–2.09 Å, not counting any longer bonds.
Volume 15.12 Å³/atom. Energy 0.0 meV/atom.
By those neighbours, the Ba polyhedra share corners, edges and faces with one another and form a three-dimensional network; no two Sn share an anion; the W polyhedra share corners with one another and form isolated groups. All the bonds between cations and anions together form a three-dimensional network.

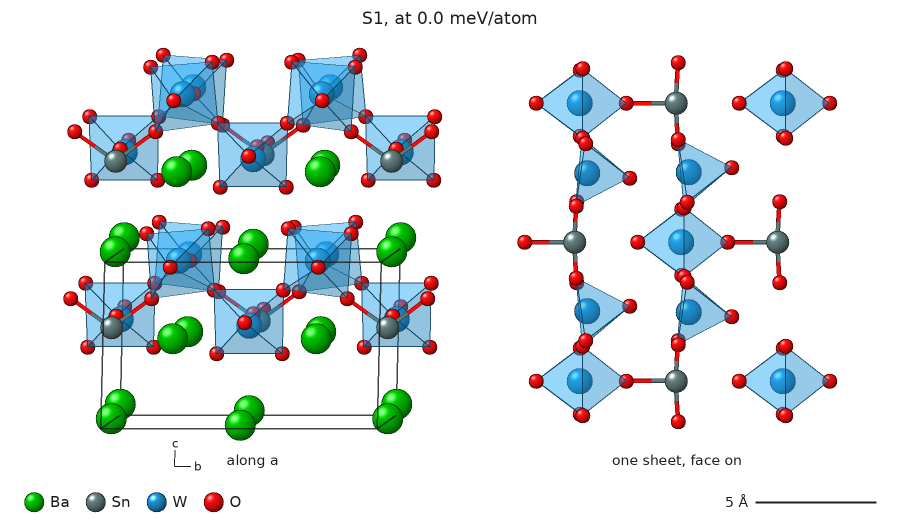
S1, at 0.0 meV/atom, seen along a (left) and as one sheet, face on (right), with its conventional cell outlined. Polyhedra are drawn round W, and the bonds of Ba are left out.

S2, with 44 atoms in the cell that was calculated:
Cm; a 8.494, b 11.539, c 14.282, α 90.0, β 107.1, γ 90.0
Ba 4b 0.372 0.741 0.521
Ba 2a 0.999 0.000 0.761
Ba 2a 0.532 0.000 0.790
Ba 4b 0.350 0.760 0.021
Ba 2a 0.969 0.000 0.268
Ba 2a 0.484 0.000 0.289
Sn 2a 0.160 0.000 0.544
Sn 2a 0.097 0.000 0.040
W 4b 0.269 0.750 0.751
W 2a 0.628 0.000 0.549
W 4b 0.697 0.247 0.247
W 2a 0.630 0.000 0.047
O 4b 0.583 0.119 0.962
O 2a 0.420 0.000 0.581
O 2a 0.853 0.000 0.566
O 4b 0.258 0.870 0.830
O 4b 0.811 0.857 0.847
O 4b 0.689 0.126 0.660
O 4b 0.166 0.144 0.632
O 4b 0.474 0.237 0.738
O 4b 0.578 0.119 0.464
O 2a 0.441 0.000 0.084
O 2a 0.868 0.000 0.062
O 4b 0.249 0.871 0.328
O 4b 0.792 0.857 0.343
O 4b 0.711 0.129 0.154
O 4b 0.160 0.144 0.131
O 4b 0.481 0.231 0.237
Ba has 9 to 11 O at 2.60–3.15 Å (uncounted ones from 3.22); Sn has 3 O at 2.06–2.11 Å; W has 5 or 6 O at 1.80–2.10 Å, not counting any longer bonds.
Volume 15.20 Å³/atom. Energy +0.1 meV/atom.
By those neighbours, the Ba polyhedra share corners, edges and faces with one another and form a three-dimensional network; no two Sn share an anion; the W polyhedra share corners with one another and form isolated groups. All the bonds between cations and anions together form a three-dimensional network.

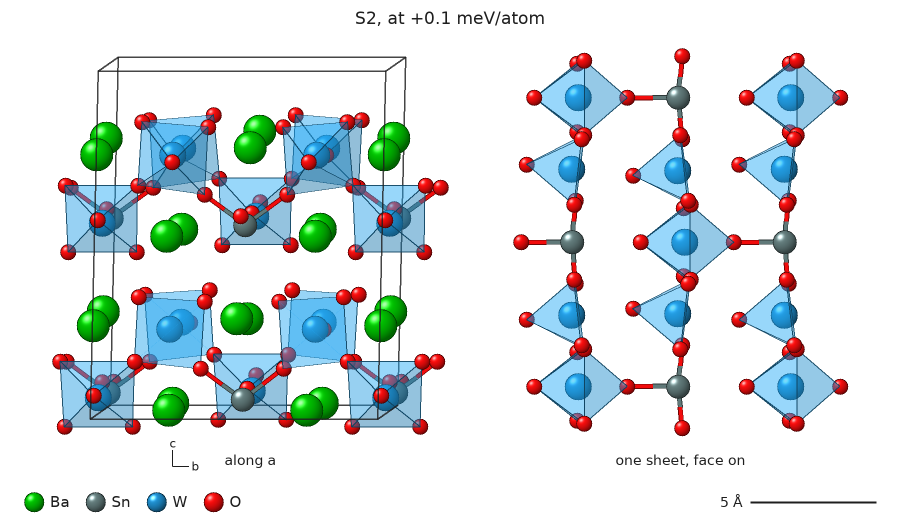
S2, at +0.1 meV/atom, seen along a (left) and as one sheet, face on (right), with its conventional cell outlined. Polyhedra are drawn round W, and the bonds of Ba are left out.

S3, with 44 atoms in the cell that was calculated:
P1; a 7.166, b 7.166, c 14.250, α 99.9, β 99.9, γ 107.5
Ba 0.926 0.934 0.962
Ba 0.430 0.438 0.983
Ba 0.805 0.332 0.731
Ba 0.324 0.813 0.731
Ba 0.467 0.475 0.462
Ba 0.954 0.962 0.485
Ba 0.296 0.823 0.230
Ba 0.816 0.304 0.230
Sn 0.283 0.291 0.709
Sn 0.784 0.792 0.210
W 0.804 0.812 0.702
W 0.491 0.002 0.501
W 0.994 0.499 0.501
W 0.309 0.317 0.203
W 0.932 0.434 0.003
W 0.426 0.940 0.003
O 0.778 0.530 0.923
O 0.889 0.647 0.592
O 0.521 0.785 0.923
O 0.639 0.898 0.592
O 0.228 0.699 0.513
O 0.691 0.236 0.513
O 0.034 0.333 0.906
O 0.103 0.403 0.620
O 0.325 0.042 0.906
O 0.395 0.111 0.619
O 0.025 0.033 0.684
O 0.577 0.585 0.673
O 0.728 0.974 0.787
O 0.965 0.735 0.787
O 0.281 0.029 0.421
O 0.412 0.162 0.096
O 0.021 0.289 0.421
O 0.154 0.419 0.095
O 0.742 0.212 0.013
O 0.204 0.750 0.014
O 0.544 0.841 0.404
O 0.613 0.908 0.119
O 0.833 0.552 0.404
O 0.901 0.620 0.120
O 0.532 0.540 0.188
O 0.083 0.091 0.167
O 0.228 0.473 0.289
O 0.465 0.236 0.289
Ba has 7 to 11 O at 2.60–3.15 Å (uncounted ones from 3.13); Sn has 3 O at 2.07–2.11 Å; W has 5 or 6 O at 1.80–2.10 Å, not counting any longer bonds.
Volume 15.17 Å³/atom. Energy +0.4 meV/atom.
By those neighbours, the Ba polyhedra share corners, edges and faces with one another and form a three-dimensional network; no two Sn share an anion; the W polyhedra share corners with one another and form isolated groups. All the bonds between cations and anions together form a three-dimensional network.

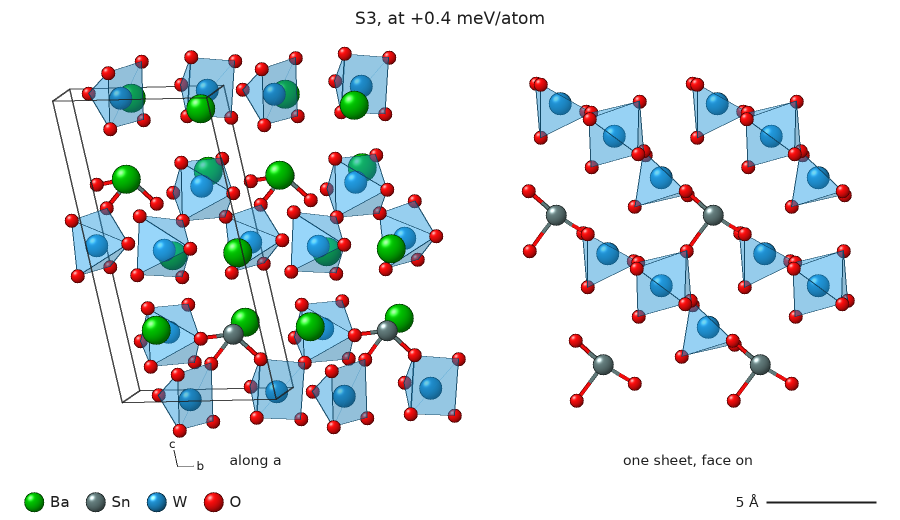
S3, at +0.4 meV/atom, seen along a (left) and as one sheet, face on (right), with its conventional cell outlined. Polyhedra are drawn round W, and the bonds of Ba are left out.

S4, with 44 atoms in the cell that was calculated:
Cm; a 8.427, b 11.559, c 14.285, α 90.0, β 107.1, γ 90.0
Ba 2a 0.470 0.000 0.754
Ba 4b 0.359 0.757 0.514
Ba 2a 0.966 0.000 0.782
Ba 2a 0.982 0.000 0.257
Ba 4b 0.372 0.241 0.013
Ba 2a 0.472 0.000 0.281
Sn 2a 0.097 0.000 0.536
Sn 2a 0.651 0.000 0.033
W 4b 0.689 0.750 0.743
W 2a 0.628 0.000 0.541
W 4b 0.694 0.248 0.241
W 2a 0.131 0.000 0.041
O 4b 0.279 0.131 0.823
O 4b 0.744 0.143 0.840
O 4b 0.175 0.856 0.625
O 4b 0.676 0.874 0.651
O 4b 0.586 0.619 0.955
O 2a 0.419 0.000 0.559
O 2a 0.869 0.000 0.573
O 4b 0.471 0.263 0.731
O 4b 0.785 0.131 0.323
O 4b 0.249 0.143 0.337
O 4b 0.686 0.855 0.124
O 4b 0.171 0.875 0.150
O 4b 0.592 0.119 0.456
O 2a 0.909 0.000 0.059
O 2a 0.359 0.000 0.070
O 4b 0.476 0.768 0.230
Ba has 9 or 11 O at 2.60–3.23 Å (uncounted ones from 3.14); Sn has 3 O at 2.08–2.14 Å; W has 5 or 6 O at 1.80–2.10 Å, not counting any longer bonds.
Volume 15.12 Å³/atom. Energy +0.6 meV/atom.
By those neighbours, the Ba polyhedra share corners, edges and faces with one another and form a three-dimensional network; no two Sn share an anion; the W polyhedra share corners with one another and form isolated groups. All the bonds between cations and anions together form a three-dimensional network.

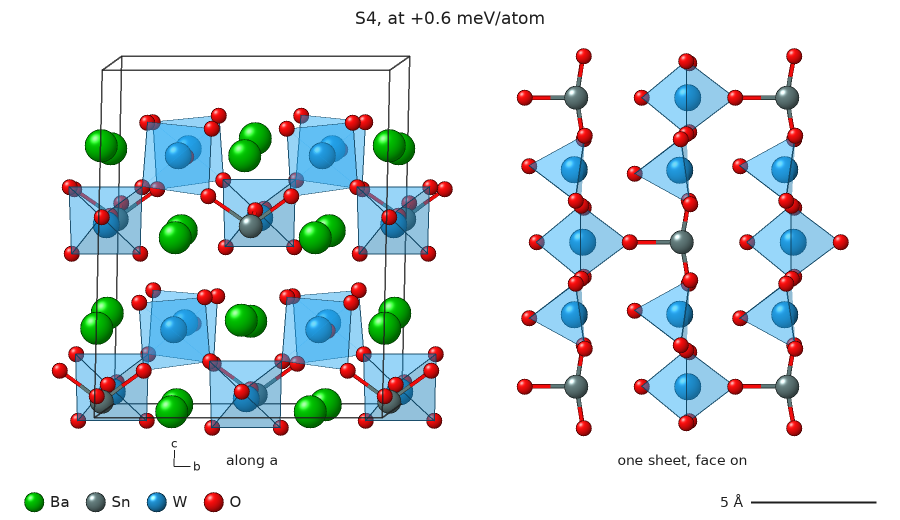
S4, at +0.6 meV/atom, seen along a (left) and as one sheet, face on (right), with its conventional cell outlined. Polyhedra are drawn round W, and the bonds of Ba are left out.

S5, with 22 atoms in the cell that was calculated:
Cm; a 8.516, b 11.551, c 7.149, α 90.0, β 107.4, γ 90.0
Ba 2a 0.957 0.000 0.059
Ba 2a 0.441 0.000 0.018
Ba 4b 0.322 0.740 0.522
Sn 2a 0.569 0.000 0.563
W 2a 0.102 0.000 0.577
W 4b 0.670 0.253 0.976
O 4b 0.720 0.128 0.135
O 4b 0.185 0.129 0.791
O 4b 0.455 0.270 0.955
O 4b 0.267 0.854 0.170
O 4b 0.632 0.855 0.743
O 2a 0.339 0.000 0.605
O 2a 0.914 0.000 0.652
O 4b 0.551 0.381 0.405
Ba has 9 or 10 O at 2.68–3.15 Å; Sn has 3 O at 2.07 Å; W has 5 or 6 O at 1.80–2.11 Å, not counting any longer bonds.
Volume 15.25 Å³/atom. Energy +1.0 meV/atom.
By those neighbours, the Ba polyhedra share corners, edges and faces with one another and form a three-dimensional network; no two Sn share an anion; the W polyhedra share corners with one another and form isolated groups. All the bonds between cations and anions together form a three-dimensional network.

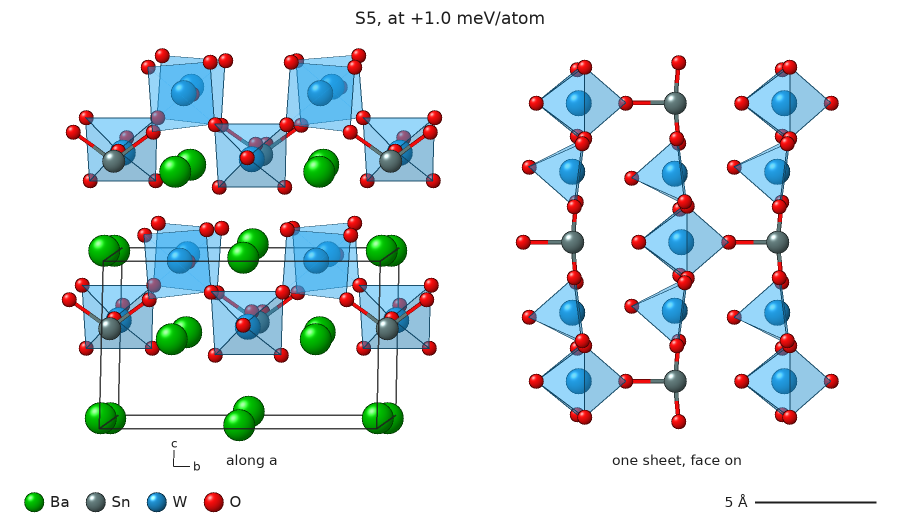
S5, at +1.0 meV/atom, seen along a (left) and as one sheet, face on (right), with its conventional cell outlined. Polyhedra are drawn round W, and the bonds of Ba are left out.

S6, with 22 atoms in the cell that was calculated:
Cm; a 8.399, b 11.564, c 7.149, α 90.0, β 106.7, γ 90.0
Ba 2a 0.007 0.000 0.925
Ba 2a 0.537 0.000 0.979
Ba 4b 0.663 0.757 0.459
Sn 2a 0.381 0.000 0.416
W 2a 0.906 0.000 0.406
W 4b 0.268 0.250 0.002
O 4b 0.277 0.132 0.841
O 4b 0.845 0.127 0.187
O 4b 0.560 0.263 0.026
O 4b 0.728 0.859 0.812
O 4b 0.369 0.857 0.237
O 2a 0.677 0.000 0.369
O 2a 0.115 0.000 0.343
O 4b 0.453 0.381 0.576
Ba has 11 O at 2.61–3.19 Å; Sn has 3 O at 2.08–2.14 Å; W has 5 or 6 O at 1.80–2.10 Å, not counting any longer bonds.
Volume 15.11 Å³/atom. Energy +1.2 meV/atom.
By those neighbours, the Ba polyhedra share corners, edges and faces with one another and form a three-dimensional network; no two Sn share an anion; the W polyhedra share corners with one another and form isolated groups. All the bonds between cations and anions together form a three-dimensional network.

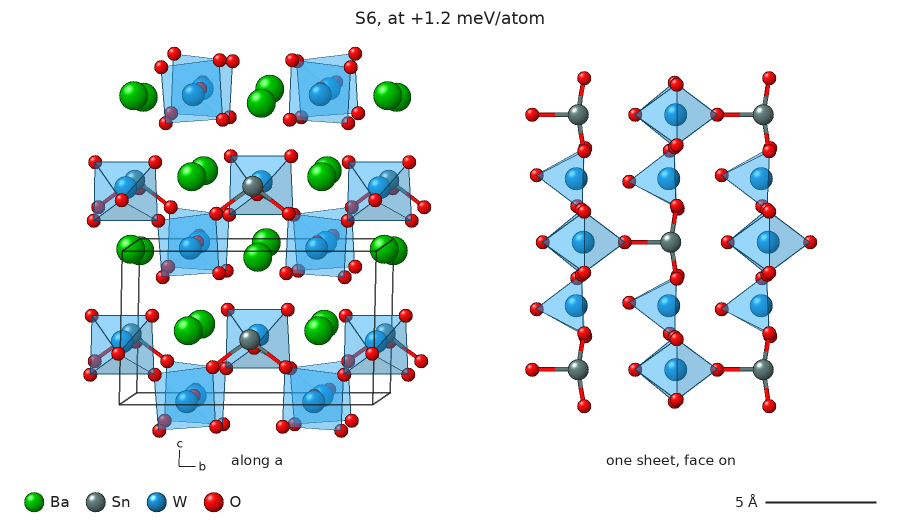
S6, at +1.2 meV/atom, seen along a (left) and as one sheet, face on (right), with its conventional cell outlined. Polyhedra are drawn round W, and the bonds of Ba are left out.

S7, with 44 atoms in the cell that was calculated:
Cc; a 14.277, b 11.597, c 8.412, α 90.0, β 106.8, γ 90.0
Ba 4a 0.033 0.751 0.803
Ba 4a 0.010 0.252 0.807
Ba 4a 0.763 0.491 0.192
Ba 4a 0.265 0.508 0.185
Sn 4a 0.784 0.248 0.463
W 4a 0.792 0.749 0.443
W 4a 0.991 0.502 0.564
W 4a 0.493 0.500 0.512
O 4a 0.069 0.376 0.588
O 4a 0.903 0.874 0.487
O 4a 0.072 0.881 0.104
O 4a 0.898 0.380 0.965
O 4a 0.482 0.518 0.293
O 4a 0.981 0.483 0.273
O 4a 0.090 0.106 0.065
O 4a 0.374 0.602 0.498
O 4a 0.087 0.603 0.566
O 4a 0.873 0.606 0.992
O 4a 0.809 0.245 0.720
O 4a 0.825 0.746 0.672
O 4a 0.207 0.631 0.904
O 4a 0.705 0.632 0.403
Ba has 9 or 10 O at 2.64–3.16 Å (uncounted ones from 3.23); Sn has 3 O at 2.08–2.10 Å; W has 5 or 6 O at 1.80–2.10 Å, not counting any longer bonds.
Volume 15.15 Å³/atom. Energy +2.4 meV/atom.
By those neighbours, the Ba polyhedra share corners, edges and faces with one another and form a three-dimensional network; no two Sn share an anion; the W polyhedra share corners with one another and form isolated groups. All the bonds between cations and anions together form a three-dimensional network.

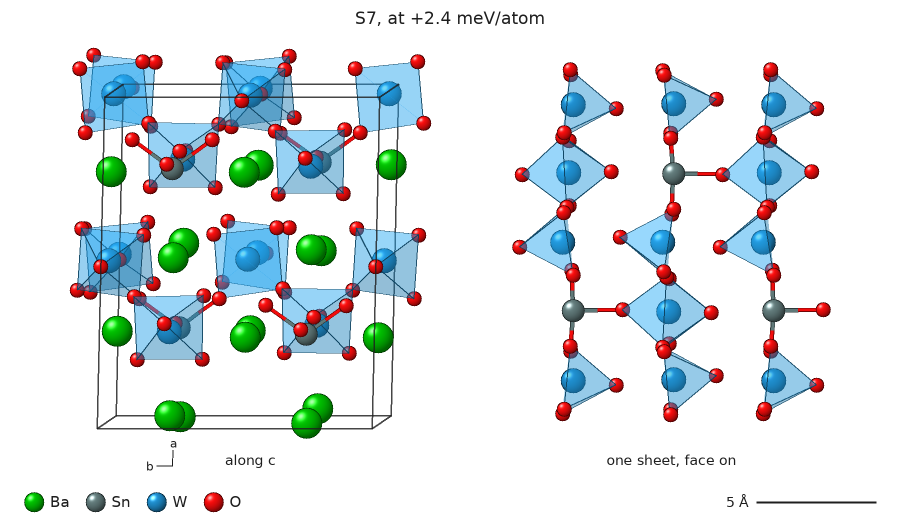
S7, at +2.4 meV/atom, seen along c (left) and as one sheet, face on (right), with its conventional cell outlined. Polyhedra are drawn round W, and the bonds of Ba are left out.

S8, with 44 atoms in the cell that was calculated:
Cm; a 8.394, b 11.604, c 14.300, α 90.0, β 106.6, γ 90.0
Ba 4b 0.623 0.742 0.479
Ba 2a 0.016 0.000 0.235
Ba 2a 0.492 0.000 0.211
Ba 4b 0.635 0.757 0.979
Ba 2a 0.020 0.000 0.733
Ba 2a 0.502 0.000 0.711
Sn 2a 0.831 0.000 0.456
Sn 2a 0.884 0.000 0.959
W 4b 0.284 0.248 0.252
W 2a 0.357 0.000 0.453
W 4b 0.290 0.247 0.753
W 2a 0.359 0.000 0.953
O 4b 0.408 0.118 0.038
O 2a 0.562 0.000 0.416
O 2a 0.129 0.000 0.439
O 4b 0.735 0.873 0.173
O 4b 0.191 0.854 0.156
O 4b 0.286 0.127 0.345
O 4b 0.816 0.145 0.369
O 4b 0.504 0.237 0.262
O 4b 0.412 0.118 0.538
O 2a 0.551 0.000 0.915
O 2a 0.120 0.000 0.938
O 4b 0.741 0.871 0.673
O 4b 0.196 0.856 0.658
O 4b 0.279 0.129 0.846
O 4b 0.828 0.144 0.870
O 4b 0.509 0.231 0.763
Ba has 9 or 10 O at 2.66–3.15 Å; Sn has 3 O at 2.07–2.16 Å; W has 5 or 6 O at 1.80–2.11 Å, not counting any longer bonds.
Volume 15.17 Å³/atom. Energy +2.8 meV/atom.
By those neighbours, the Ba polyhedra share corners, edges and faces with one another and form a three-dimensional network; no two Sn share an anion; the W polyhedra share corners with one another and form isolated groups. All the bonds between cations and anions together form a three-dimensional network.

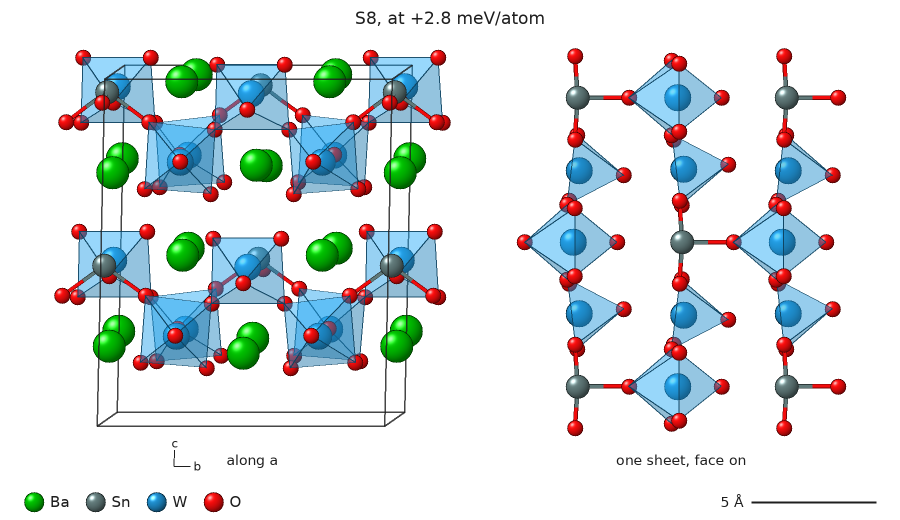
S8, at +2.8 meV/atom, seen along a (left) and as one sheet, face on (right), with its conventional cell outlined. Polyhedra are drawn round W, and the bonds of Ba are left out.

S9, with 44 atoms in the cell that was calculated:
P1; a 8.494, b 9.165, c 9.206, α 95.6, β 103.5, γ 103.3
Ba 0.420 0.779 0.743
Ba 0.541 0.275 0.719
Ba 0.308 0.784 0.220
Ba 0.650 0.267 0.240
Ba 0.912 0.750 0.736
Ba 0.054 0.265 0.737
Ba 0.788 0.753 0.236
Ba 0.179 0.267 0.229
Sn 0.060 0.539 0.466
Sn 0.805 0.033 0.964
W 0.181 0.994 0.506
W 0.935 0.488 0.016
W 0.283 0.042 0.955
W 0.529 0.546 0.463
W 0.696 0.990 0.506
W 0.438 0.496 0.002
O 0.902 0.962 0.524
O 0.152 0.496 0.036
O 0.642 0.465 0.003
O 0.396 0.999 0.512
O 0.568 0.782 0.474
O 0.737 0.194 0.546
O 0.332 0.481 0.803
O 0.709 0.985 0.729
O 0.492 0.703 0.029
O 0.328 0.282 0.987
O 0.633 0.983 0.303
O 0.465 0.513 0.219
O 0.339 0.068 0.159
O 0.745 0.579 0.444
O 0.476 0.342 0.436
O 0.297 0.561 0.424
O 0.586 0.579 0.666
O 0.051 0.059 0.934
O 0.497 0.076 0.932
O 0.224 0.837 0.921
O 0.941 0.687 0.028
O 0.858 0.266 0.024
O 0.946 0.505 0.237
O 0.086 0.936 0.305
O 0.115 0.772 0.535
O 0.176 0.190 0.505
O 0.216 0.037 0.724
O 0.862 0.448 0.811
Ba has 9 to 11 O at 2.59–3.20 Å (uncounted ones from 3.22); Sn has 3 O at 2.07–2.13 Å; W has 5 or 6 O at 1.79–2.16 Å, not counting any longer bonds.
Volume 15.22 Å³/atom. Energy +3.5 meV/atom.
By those neighbours, the Ba polyhedra share corners, edges and faces with one another and form a three-dimensional network; no two Sn share an anion; the W polyhedra share corners with one another and form isolated groups. All the bonds between cations and anions together form a three-dimensional network.

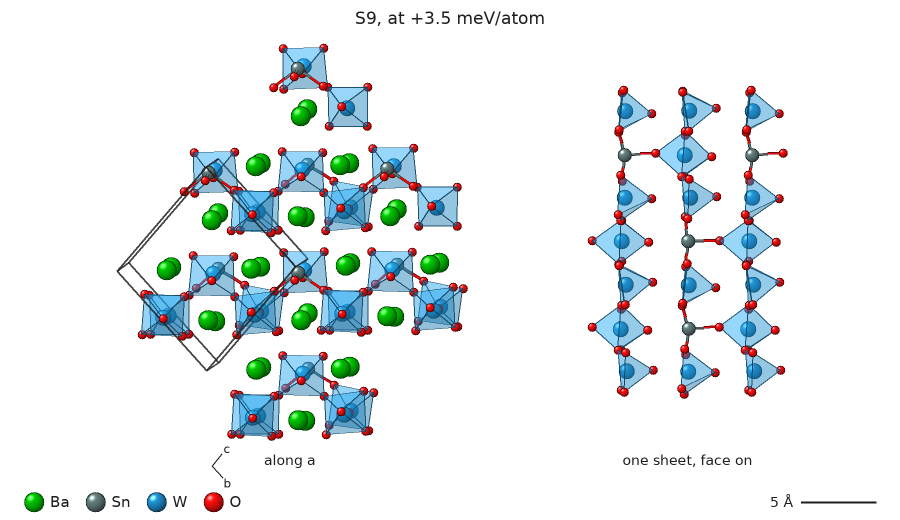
S9, at +3.5 meV/atom, seen along a (left) and as one sheet, face on (right), with its conventional cell outlined. Polyhedra are drawn round W, and the bonds of Ba are left out.

S10, with 44 atoms in the cell that was calculated:
P1; a 8.459, b 9.176, c 9.193, α 95.6, β 103.2, γ 103.5
Ba 0.411 0.771 0.735
Ba 0.539 0.278 0.720
Ba 0.311 0.783 0.220
Ba 0.651 0.273 0.247
Ba 0.909 0.757 0.744
Ba 0.054 0.263 0.743
Ba 0.792 0.755 0.239
Ba 0.172 0.258 0.226
Sn 0.056 0.539 0.468
Sn 0.758 0.035 0.966
W 0.185 0.995 0.506
W 0.937 0.489 0.017
W 0.283 0.040 0.956
W 0.529 0.547 0.463
W 0.697 0.992 0.509
W 0.443 0.498 0.004
O 0.906 0.968 0.533
O 0.154 0.492 0.037
O 0.649 0.472 0.005
O 0.399 0.999 0.506
O 0.573 0.782 0.473
O 0.737 0.197 0.550
O 0.333 0.480 0.806
O 0.703 0.984 0.730
O 0.495 0.705 0.028
O 0.342 0.282 0.991
O 0.641 0.987 0.306
O 0.468 0.518 0.221
O 0.347 0.067 0.161
O 0.746 0.576 0.444
O 0.472 0.343 0.435
O 0.298 0.565 0.428
O 0.586 0.580 0.666
O 0.066 0.059 0.934
O 0.514 0.074 0.935
O 0.229 0.836 0.921
O 0.950 0.689 0.035
O 0.856 0.267 0.022
O 0.946 0.502 0.239
O 0.087 0.944 0.305
O 0.110 0.775 0.532
O 0.180 0.192 0.509
O 0.234 0.039 0.727
O 0.865 0.453 0.813
Ba has 9 to 11 O at 2.59–3.17 Å (uncounted ones from 3.16); Sn has 3 O at 2.05–2.14 Å; W has 5 or 6 O at 1.80–2.14 Å, not counting any longer bonds.
Volume 15.16 Å³/atom. Energy +3.6 meV/atom.
By those neighbours, the Ba polyhedra share corners, edges and faces with one another and form a three-dimensional network; no two Sn share an anion; the W polyhedra share corners with one another and form isolated groups. All the bonds between cations and anions together form a three-dimensional network.

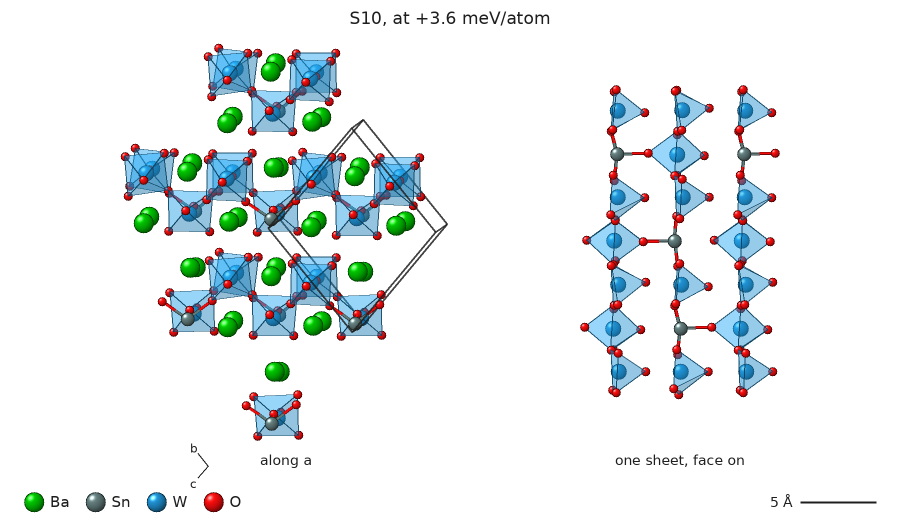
S10, at +3.6 meV/atom, seen along a (left) and as one sheet, face on (right), with its conventional cell outlined. Polyhedra are drawn round W, and the bonds of Ba are left out.

S11, with 44 atoms in the cell that was calculated:
P1; a 7.145, b 7.170, c 13.920, α 101.0, β 98.6, γ 100.3
Ba 0.584 0.945 0.947
Ba 0.865 0.689 0.708
Ba 0.151 0.358 0.911
Ba 0.395 0.144 0.646
Ba 0.063 0.434 0.442
Ba 0.268 0.152 0.212
Ba 0.610 0.880 0.427
Ba 0.808 0.603 0.151
Sn 0.342 0.635 0.689
Sn 0.740 0.107 0.225
W 0.888 0.176 0.654
W 0.650 0.425 0.892
W 0.074 0.873 0.962
W 0.311 0.639 0.192
W 0.108 0.930 0.409
W 0.560 0.393 0.460
O 0.281 0.071 0.020
O 0.436 0.476 0.569
O 0.215 0.737 0.881
O 0.251 0.830 0.292
O 0.075 0.071 0.710
O 0.796 0.320 0.978
O 0.711 0.256 0.556
O 0.534 0.528 0.775
O 0.090 0.414 0.650
O 0.871 0.622 0.899
O 0.468 0.198 0.842
O 0.704 0.950 0.628
O 0.813 0.298 0.762
O 0.536 0.559 0.977
O 0.766 0.591 0.502
O 0.941 0.986 0.880
O 0.661 0.238 0.359
O 0.420 0.498 0.374
O 0.566 0.841 0.220
O 0.253 0.816 0.489
O 0.938 0.900 0.066
O 0.986 0.077 0.309
O 0.207 0.682 0.075
O 0.333 0.154 0.433
O 0.915 0.722 0.353
O 0.458 0.462 0.167
O 0.113 0.460 0.210
O 0.996 0.056 0.506
Ba has 7 to 11 O at 2.58–3.13 Å (uncounted ones from 3.16); Sn has 3 O at 2.03–2.13 Å; W has 5 or 6 O at 1.77–2.13 Å, not counting any longer bonds.
Volume 15.37 Å³/atom. Energy +4.2 meV/atom.
By those neighbours, the Ba polyhedra share corners, edges and faces with one another and form a three-dimensional network; no two Sn share an anion; the W polyhedra share corners with one another and form isolated groups. All the bonds between cations and anions together form a three-dimensional network.

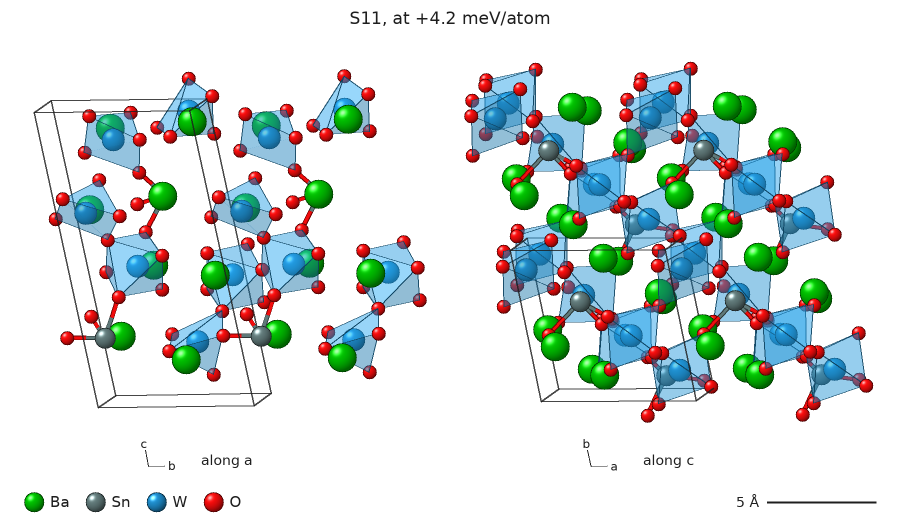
S11, at +4.2 meV/atom, seen along a (left) and along c (right), with its conventional cell outlined. Polyhedra are drawn round W, and the bonds of Ba are left out.

S12, with 44 atoms in the cell that was calculated:
P1; a 7.184, b 7.274, c 13.965, α 97.7, β 102.8, γ 101.3
Ba 0.636 0.788 0.258
Ba 0.208 0.223 0.265
Ba 0.919 0.596 0.486
Ba 0.974 0.553 0.043
Ba 0.117 0.291 0.743
Ba 0.701 0.751 0.772
Ba 0.544 0.041 0.002
Ba 0.471 0.046 0.530
Sn 0.067 0.086 0.967
Sn 0.411 0.536 0.524
W 0.973 0.082 0.487
W 0.158 0.749 0.296
W 0.723 0.303 0.248
W 0.464 0.539 0.993
W 0.652 0.255 0.794
W 0.214 0.796 0.747
O 0.355 0.720 0.043
O 0.916 0.555 0.291
O 0.504 0.123 0.181
O 0.585 0.437 0.319
O 0.375 0.946 0.331
O 0.208 0.283 0.476
O 0.257 0.668 0.428
O 0.839 0.181 0.340
O 0.012 0.839 0.196
O 0.855 0.262 0.148
O 0.246 0.583 0.220
O 0.743 0.901 0.461
O 0.589 0.478 0.104
O 0.050 0.925 0.391
O 0.881 0.270 0.548
O 0.310 0.694 0.638
O 0.099 0.958 0.828
O 0.432 0.004 0.780
O 0.855 0.459 0.832
O 0.662 0.709 0.965
O 0.802 0.126 0.904
O 0.300 0.653 0.832
O 0.488 0.343 0.703
O 0.967 0.669 0.681
O 0.737 0.100 0.707
O 0.210 0.357 0.956
O 0.110 0.011 0.595
O 0.528 0.338 0.901
Ba has 7 to 11 O at 2.56–3.20 Å (uncounted ones from 3.16); Sn has 3 O at 2.01–2.18 Å; W has 5 or 6 O at 1.77–2.12 Å, not counting any longer bonds.
Volume 15.58 Å³/atom. Energy +4.5 meV/atom.
By those neighbours, the Ba polyhedra share corners, edges and faces with one another and form a three-dimensional network; no two Sn share an anion; the W polyhedra share corners with one another and form isolated groups. All the bonds between cations and anions together form a three-dimensional network.

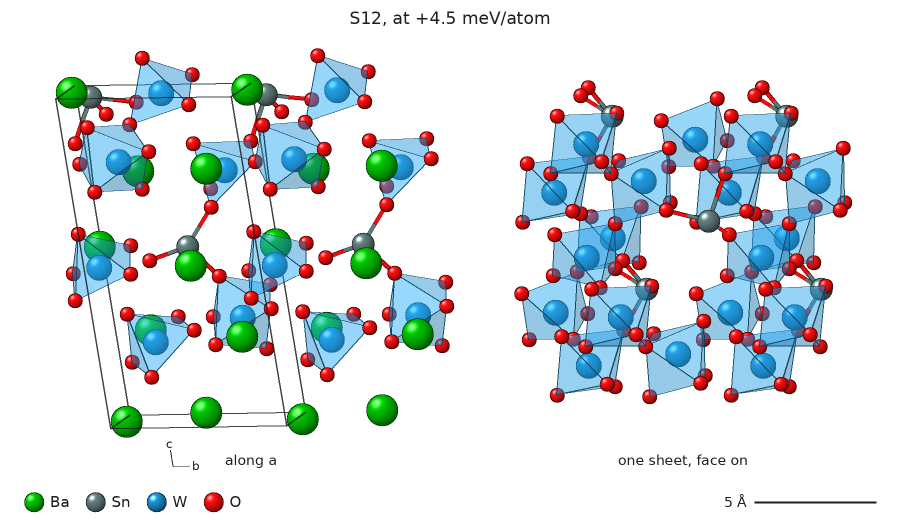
S12, at +4.5 meV/atom, seen along a (left) and as one sheet, face on (right), with its conventional cell outlined. Polyhedra are drawn round W, and the bonds of Ba are left out.

S13, with 44 atoms in the cell that was calculated:
P1; a 8.408, b 9.198, c 9.200, α 95.6, β 103.2, γ 103.3
Ba 0.424 0.767 0.732
Ba 0.534 0.281 0.720
Ba 0.307 0.783 0.223
Ba 0.654 0.273 0.242
Ba 0.925 0.757 0.743
Ba 0.049 0.257 0.742
Ba 0.787 0.753 0.234
Ba 0.175 0.256 0.227
Sn 0.066 0.536 0.467
Sn 0.774 0.033 0.964
W 0.191 0.993 0.506
W 0.898 0.484 0.011
W 0.298 0.038 0.956
W 0.543 0.544 0.461
W 0.702 0.990 0.508
W 0.391 0.497 0.004
O 0.915 0.969 0.533
O 0.183 0.497 0.029
O 0.678 0.466 0.009
O 0.406 0.994 0.504
O 0.584 0.779 0.468
O 0.738 0.192 0.555
O 0.339 0.471 0.798
O 0.715 0.973 0.730
O 0.501 0.696 0.021
O 0.365 0.283 0.992
O 0.650 0.988 0.305
O 0.488 0.517 0.223
O 0.357 0.066 0.160
O 0.763 0.574 0.443
O 0.483 0.341 0.435
O 0.312 0.564 0.428
O 0.601 0.579 0.664
O 0.080 0.059 0.935
O 0.529 0.074 0.935
O 0.244 0.835 0.922
O 0.971 0.688 0.044
O 0.884 0.263 0.005
O 0.973 0.486 0.236
O 0.090 0.943 0.305
O 0.120 0.772 0.530
O 0.190 0.191 0.511
O 0.243 0.036 0.727
O 0.882 0.462 0.812
Ba has 9 to 11 O at 2.64–3.17 Å (uncounted ones from 3.19); Sn has 3 O at 2.06–2.15 Å; W has 5 or 6 O at 1.79–2.16 Å, not counting any longer bonds.
Volume 15.13 Å³/atom. Energy +5.4 meV/atom.
By those neighbours, the Ba polyhedra share corners, edges and faces with one another and form a three-dimensional network; no two Sn share an anion; the W polyhedra share corners with one another and form isolated groups. All the bonds between cations and anions together form a three-dimensional network.

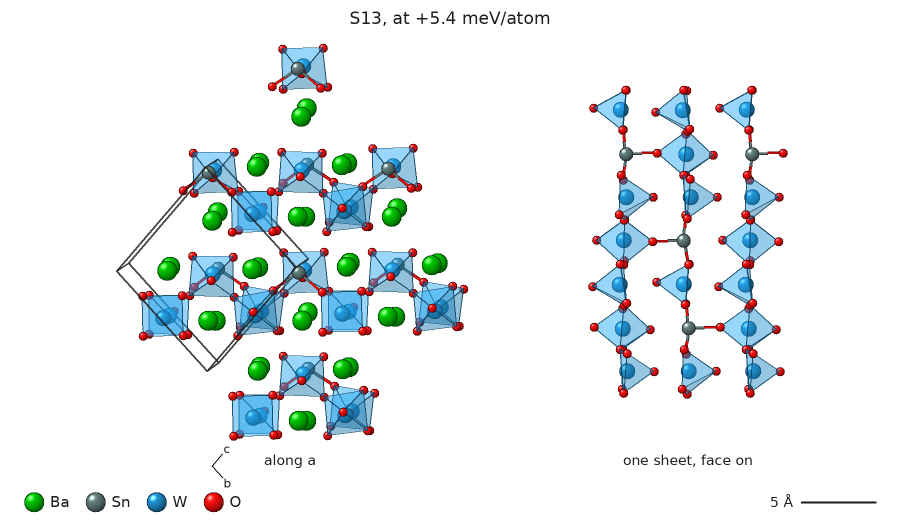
S13, at +5.4 meV/atom, seen along a (left) and as one sheet, face on (right), with its conventional cell outlined. Polyhedra are drawn round W, and the bonds of Ba are left out.

S14, with 44 atoms in the cell that was calculated:
P1; a 7.128, b 7.199, c 13.914, α 97.4, β 101.3, γ 100.4
Ba 0.573 0.958 0.560
Ba 0.839 0.621 0.785
Ba 0.142 0.403 0.578
Ba 0.374 0.189 0.863
Ba 0.107 0.451 0.058
Ba 0.329 0.175 0.295
Ba 0.686 0.907 0.080
Ba 0.889 0.652 0.363
Sn 0.820 0.103 0.825
Sn 0.392 0.690 0.310
W 0.359 0.680 0.838
W 0.068 0.902 0.606
W 0.620 0.449 0.537
W 0.830 0.149 0.335
W 0.613 0.406 0.105
W 0.164 0.954 0.042
O 0.409 0.252 0.496
O 0.058 0.086 0.927
O 0.739 0.303 0.430
O 0.765 0.334 0.626
O 0.487 0.499 0.801
O 0.204 0.778 0.528
O 0.965 0.749 0.993
O 0.913 0.948 0.709
O 0.169 0.502 0.866
O 0.877 0.655 0.567
O 0.273 0.095 0.668
O 0.612 0.872 0.851
O 0.215 0.735 0.729
O 0.946 0.021 0.515
O 0.054 0.095 0.122
O 0.057 0.334 0.370
O 0.312 0.851 0.134
O 0.384 0.194 0.070
O 0.612 0.940 0.347
O 0.723 0.262 0.022
O 0.526 0.600 0.619
O 0.706 0.213 0.223
O 0.550 0.588 0.426
O 0.332 0.863 0.944
O 0.841 0.569 0.166
O 0.956 0.968 0.294
O 0.483 0.498 0.214
O 0.507 0.542 0.018
Ba has 8 to 10 O at 2.55–3.22 Å (uncounted ones from 3.08); Sn has 3 O at 2.02–2.15 Å; W has 5 or 6 O at 1.79–2.11 Å, not counting any longer bonds.
Volume 15.42 Å³/atom. Energy +5.4 meV/atom.
By those neighbours, the Ba polyhedra share corners, edges and faces with one another and form a three-dimensional network; no two Sn share an anion; the W polyhedra share corners with one another and form isolated groups. All the bonds between cations and anions together form a three-dimensional network.

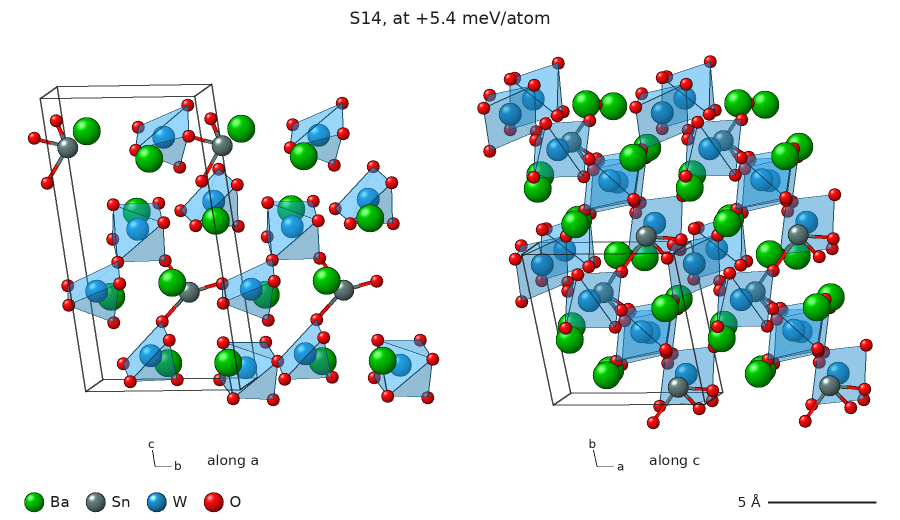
S14, at +5.4 meV/atom, seen along a (left) and along c (right), with its conventional cell outlined. Polyhedra are drawn round W, and the bonds of Ba are left out.

S15, with 44 atoms in the cell that was calculated:
P1; a 7.150, b 7.157, c 14.006, α 102.4, β 98.8, γ 99.8
Ba 0.571 0.957 0.606
Ba 0.894 0.665 0.794
Ba 0.112 0.396 0.570
Ba 0.326 0.195 0.848
Ba 0.106 0.471 0.107
Ba 0.322 0.130 0.300
Ba 0.659 0.862 0.056
Ba 0.778 0.676 0.360
Sn 0.822 0.175 0.872
Sn 0.252 0.640 0.378
W 0.386 0.691 0.802
W 0.059 0.915 0.610
W 0.614 0.449 0.556
W 0.822 0.161 0.329
W 0.585 0.378 0.106
W 0.162 0.937 0.041
O 0.421 0.240 0.498
O 0.035 0.047 0.930
O 0.760 0.333 0.633
O 0.506 0.578 0.654
O 0.574 0.584 0.857
O 0.167 0.753 0.509
O 0.228 0.784 0.706
O 0.948 0.989 0.719
O 0.304 0.805 0.911
O 0.843 0.663 0.580
O 0.267 0.114 0.648
O 0.593 0.937 0.812
O 0.201 0.467 0.769
O 0.911 0.008 0.523
O 0.977 0.713 0.993
O 0.498 0.599 0.458
O 0.310 0.835 0.126
O 0.057 0.081 0.129
O 0.980 0.990 0.320
O 0.734 0.245 0.018
O 0.753 0.340 0.431
O 0.455 0.416 0.210
O 0.622 0.973 0.335
O 0.392 0.127 0.045
O 0.792 0.579 0.163
O 0.071 0.372 0.361
O 0.729 0.202 0.211
O 0.450 0.491 0.026
Ba has 7 to 11 O at 2.57–3.21 Å (uncounted ones from 3.14); Sn has 3 O at 2.04–2.21 Å; W has 5 or 6 O at 1.77–2.20 Å, not counting any longer bonds.
Volume 15.38 Å³/atom. Energy +5.6 meV/atom.
By those neighbours, the Ba polyhedra share corners, edges and faces with one another and form a three-dimensional network; no two Sn share an anion; the W polyhedra share corners with one another and form isolated groups. All the bonds between cations and anions together form a three-dimensional network.

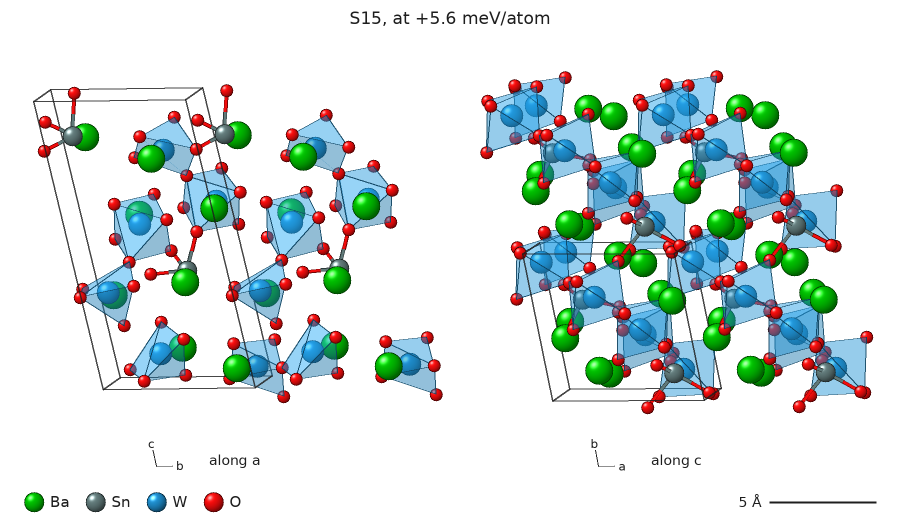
S15, at +5.6 meV/atom, seen along a (left) and along c (right), with its conventional cell outlined. Polyhedra are drawn round W, and the bonds of Ba are left out.

S16, with 44 atoms in the cell that was calculated:
C2; a 9.181, b 10.972, c 13.738, α 90.0, β 105.0, γ 90.0
Ba 2b 0.500 0.460 0.500
Ba 4c 0.512 0.155 0.709
Ba 2b 0.500 0.914 0.500
Ba 4c 0.538 0.682 0.777
Ba 2a 0.500 0.942 0.000
Ba 2a 0.500 0.367 0.000
Sn 4c 0.240 0.915 0.752
W 4c 0.790 0.925 0.736
W 4c 0.732 0.190 0.526
W 4c 0.220 0.158 0.037
O 4c 0.567 0.694 0.424
O 4c 0.298 0.764 0.847
O 4c 0.253 0.055 0.360
O 4c 0.282 0.060 0.559
O 4c 0.505 0.433 0.726
O 4c 0.823 0.015 0.850
O 4c 0.696 0.300 0.631
O 4c 0.321 0.271 0.782
O 2b 0.500 0.170 0.500
O 4c 0.584 0.906 0.709
O 4c 0.214 0.810 0.431
O 4c 0.579 0.139 0.909
O 4c 0.792 0.030 0.050
O 4c 0.283 0.784 0.045
O 2a 0.500 0.657 0.000
Ba has 9 to 11 O at 2.57–3.18 Å (uncounted ones from 3.20); Sn has 3 O at 2.04–2.10 Å; W has 5 or 6 O at 1.78–2.13 Å, not counting any longer bonds.
Volume 15.19 Å³/atom. Energy +5.7 meV/atom.
By those neighbours, the Ba polyhedra share corners, edges and faces with one another and form a three-dimensional network; no two Sn share an anion; the W polyhedra share corners with one another and form isolated groups. All the bonds between cations and anions together form a three-dimensional network.

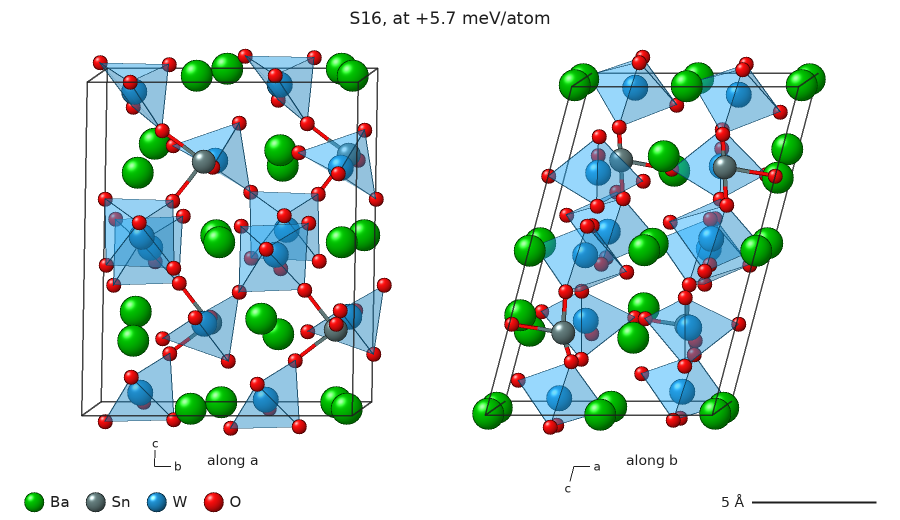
S16, at +5.7 meV/atom, seen along a (left) and along b (right), with its conventional cell outlined. Polyhedra are drawn round W, and the bonds of Ba are left out.

S17, with 44 atoms in the cell that was calculated:
P1; a 7.124, b 9.091, c 11.197, α 89.3, β 86.3, γ 69.1
Ba 0.338 0.578 0.587
Ba 0.869 0.782 0.835
Ba 0.756 0.334 0.889
Ba 0.263 0.611 0.127
Ba 0.391 0.049 0.069
Ba 0.922 0.285 0.323
Ba 0.808 0.821 0.362
Ba 0.314 0.098 0.632
Sn 0.371 0.782 0.853
Sn 0.470 0.232 0.340
W 0.773 0.613 0.108
W 0.245 0.383 0.859
W 0.870 0.509 0.600
W 0.858 0.054 0.600
W 0.293 0.867 0.350
W 0.909 0.012 0.090
O 0.742 0.060 0.968
O 0.135 0.885 0.990
O 0.660 0.561 0.719
O 0.976 0.183 0.088
O 0.652 0.472 0.139
O 0.181 0.207 0.865
O 0.837 0.806 0.106
O 0.259 0.606 0.863
O 0.564 0.723 0.994
O 0.035 0.479 0.752
O 0.374 0.347 0.999
O 0.933 0.554 0.236
O 0.959 0.513 0.991
O 0.445 0.322 0.748
O 0.712 0.500 0.482
O 0.903 0.692 0.575
O 0.697 0.088 0.216
O 0.110 0.372 0.529
O 0.678 0.004 0.695
O 0.222 0.697 0.374
O 0.869 0.236 0.650
O 0.308 0.089 0.316
O 0.640 0.120 0.482
O 0.096 0.925 0.222
O 0.433 0.849 0.481
O 0.069 0.914 0.673
O 0.029 0.005 0.454
O 0.507 0.779 0.240
Ba has 8 to 11 O at 2.57–3.21 Å (uncounted ones from 3.22); Sn has 3 O at 2.02–2.16 Å; W has 5 or 6 O at 1.77–2.13 Å, not counting any longer bonds.
Volume 15.37 Å³/atom. Energy +5.9 meV/atom.
By those neighbours, the Ba polyhedra share corners, edges and faces with one another and form a three-dimensional network; no two Sn share an anion; the W polyhedra share corners with one another and form isolated groups. All the bonds between cations and anions together form a three-dimensional network.

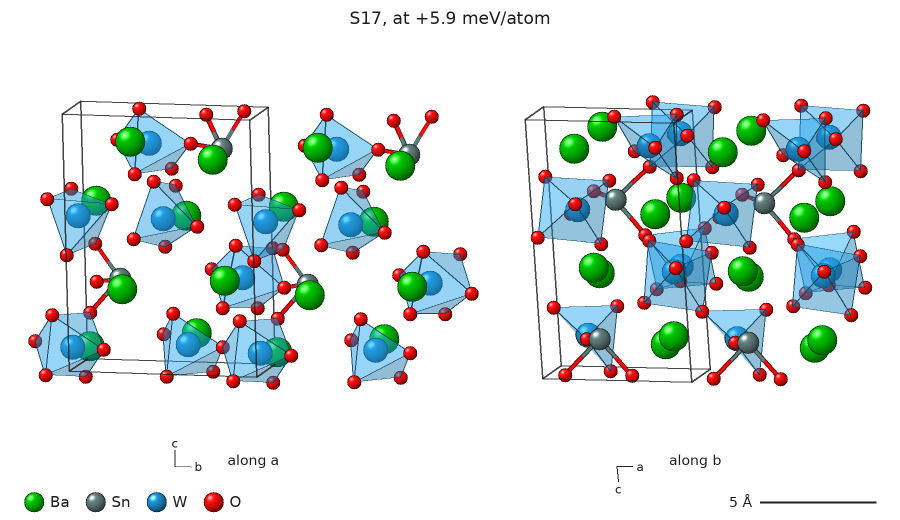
S17, at +5.9 meV/atom, seen along a (left) and along b (right), with its conventional cell outlined. Polyhedra are drawn round W, and the bonds of Ba are left out.

S18, with 44 atoms in the cell that was calculated:
P1; a 7.128, b 7.173, c 13.772, α 100.5, β 97.8, γ 100.1
Ba 0.554 0.924 0.936
Ba 0.869 0.694 0.707
Ba 0.130 0.344 0.916
Ba 0.383 0.144 0.641
Ba 0.068 0.436 0.431
Ba 0.319 0.157 0.219
Ba 0.620 0.891 0.424
Ba 0.811 0.581 0.145
Sn 0.341 0.633 0.684
Sn 0.784 0.078 0.194
W 0.883 0.182 0.658
W 0.628 0.413 0.890
W 0.055 0.862 0.968
W 0.320 0.640 0.190
W 0.116 0.937 0.407
W 0.573 0.402 0.458
O 0.262 0.060 0.020
O 0.433 0.476 0.568
O 0.187 0.731 0.881
O 0.274 0.830 0.293
O 0.066 0.068 0.712
O 0.764 0.293 0.974
O 0.714 0.267 0.561
O 0.544 0.542 0.778
O 0.091 0.411 0.653
O 0.859 0.617 0.924
O 0.445 0.194 0.837
O 0.700 0.957 0.631
O 0.810 0.305 0.769
O 0.504 0.541 0.974
O 0.776 0.600 0.504
O 0.920 0.973 0.885
O 0.674 0.250 0.364
O 0.435 0.511 0.372
O 0.577 0.839 0.207
O 0.256 0.820 0.488
O 0.918 0.912 0.081
O 0.007 0.079 0.302
O 0.198 0.687 0.077
O 0.340 0.159 0.431
O 0.925 0.731 0.348
O 0.464 0.462 0.161
O 0.126 0.461 0.213
O 0.998 0.061 0.503
Ba has 7 to 11 O at 2.53–3.17 Å (uncounted ones from 3.04); Sn has 3 O at 2.02–2.21 Å; W has 5 or 6 O at 1.77–2.16 Å, not counting any longer bonds.
Volume 15.26 Å³/atom. Energy +6.0 meV/atom.
By those neighbours, the Ba polyhedra share corners, edges and faces with one another and form a three-dimensional network; no two Sn share an anion; the W polyhedra share corners with one another and form isolated groups. All the bonds between cations and anions together form a three-dimensional network.

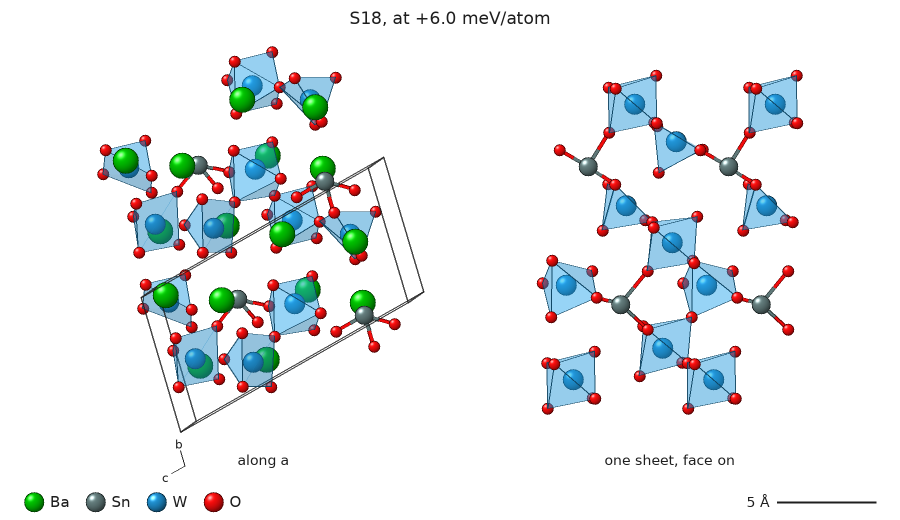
S18, at +6.0 meV/atom, seen along a (left) and as one sheet, face on (right), with its conventional cell outlined. Polyhedra are drawn round W, and the bonds of Ba are left out.

S19, with 44 atoms in the cell that was calculated:
P1; a 8.874, b 9.163, c 9.273, α 96.5, β 103.1, γ 104.3
Ba 0.860 0.750 0.754
Ba 0.991 0.300 0.720
Ba 0.216 0.808 0.221
Ba 0.593 0.277 0.234
Ba 0.322 0.766 0.762
Ba 0.471 0.278 0.704
Ba 0.736 0.781 0.235
Ba 0.099 0.280 0.251
Sn 0.484 0.580 0.451
Sn 0.738 0.057 0.943
W 0.623 0.977 0.541
W 0.857 0.499 0.023
W 0.196 0.063 0.957
W 0.945 0.553 0.453
W 0.096 0.996 0.517
W 0.377 0.490 0.006
O 0.283 0.952 0.545
O 0.065 0.514 0.050
O 0.567 0.457 0.006
O 0.814 0.009 0.502
O 0.965 0.783 0.486
O 0.165 0.207 0.538
O 0.310 0.485 0.803
O 0.079 0.020 0.721
O 0.408 0.695 0.052
O 0.219 0.298 0.972
O 0.022 0.981 0.312
O 0.399 0.473 0.223
O 0.279 0.101 0.158
O 0.135 0.590 0.404
O 0.889 0.346 0.423
O 0.712 0.555 0.459
O 0.022 0.579 0.657
O 0.976 0.069 0.959
O 0.384 0.100 0.900
O 0.154 0.857 0.938
O 0.865 0.701 0.027
O 0.796 0.280 0.053
O 0.838 0.536 0.229
O 0.512 0.800 0.384
O 0.592 0.832 0.668
O 0.530 0.109 0.452
O 0.694 0.121 0.732
O 0.776 0.448 0.821
Ba has 7 to 10 O at 2.59–3.09 Å; Sn has 3 O at 2.06–2.15 Å; W has 5 or 6 O at 1.77–2.14 Å, not counting any longer bonds.
Volume 15.91 Å³/atom. Energy +6.1 meV/atom.
By those neighbours, the Ba polyhedra share corners and edges with one another and form a three-dimensional network; no two Sn share an anion; the W polyhedra share corners with one another and form isolated groups. All the bonds between cations and anions together form a three-dimensional network.

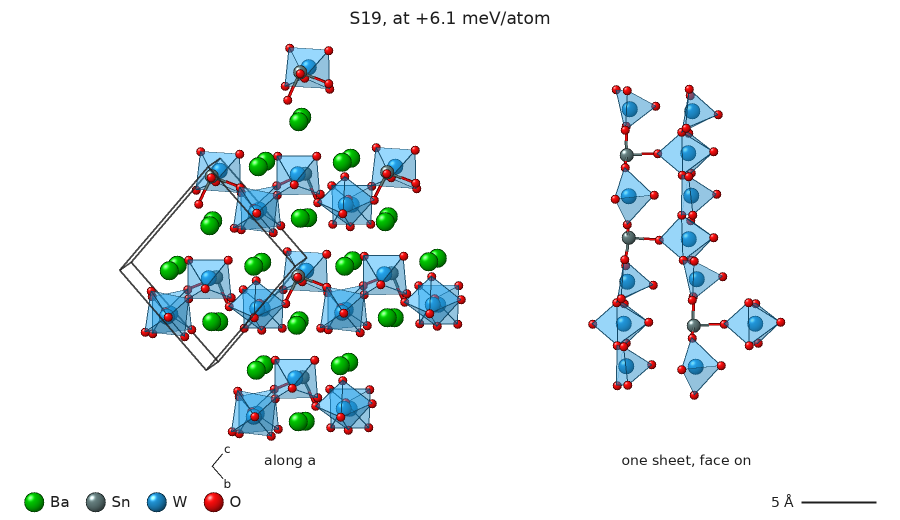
S19, at +6.1 meV/atom, seen along a (left) and as one sheet, face on (right), with its conventional cell outlined. Polyhedra are drawn round W, and the bonds of Ba are left out.

S20, with 22 atoms in the cell that was calculated:
P1; a 7.196, b 7.255, c 7.263, α 105.5, β 101.2, γ 101.1
Ba 0.116 0.020 0.015
Ba 0.941 0.516 0.515
Ba 0.542 0.587 0.038
Ba 0.542 0.040 0.583
Sn 0.379 0.444 0.442
W 0.627 0.108 0.104
W 0.004 0.512 0.010
W 0.003 0.009 0.503
O 0.171 0.602 0.877
O 0.844 0.112 0.329
O 0.170 0.878 0.597
O 0.843 0.337 0.111
O 0.992 0.176 0.728
O 0.993 0.737 0.176
O 0.219 0.434 0.161
O 0.782 0.808 0.454
O 0.220 0.162 0.429
O 0.784 0.461 0.808
O 0.580 0.333 0.330
O 0.701 0.931 0.925
O 0.457 0.178 0.932
O 0.457 0.936 0.172
Ba has 7 to 10 O at 2.58–3.17 Å; Sn has 3 O at 1.99–2.12 Å; W has 5 or 6 O at 1.78–2.11 Å, not counting any longer bonds.
Volume 15.74 Å³/atom. Energy +6.2 meV/atom.

S21, with 22 atoms in the cell that was calculated:
P1; a 7.283, b 7.316, c 7.483, α 116.9, β 93.3, γ 91.8
Ba 0.309 0.932 0.056
Ba 0.540 0.503 0.564
Ba 0.789 0.995 0.352
Ba 0.987 0.499 0.316
Sn 0.985 0.460 0.836
W 0.754 0.027 0.902
W 0.508 0.394 0.053
W 0.275 0.989 0.575
O 0.794 0.879 0.644
O 0.445 0.082 0.461
O 0.640 0.615 0.247
O 0.128 0.862 0.340
O 0.642 0.219 0.169
O 0.315 0.375 0.186
O 0.471 0.097 0.830
O 0.119 0.174 0.718
O 0.770 0.310 0.910
O 0.971 0.063 0.044
O 0.413 0.495 0.893
O 0.875 0.388 0.565
O 0.647 0.821 0.939
O 0.270 0.761 0.616
Ba has 7 to 9 O at 2.52–3.07 Å (uncounted ones from 3.03); Sn has 3 O at 1.96–2.16 Å; W has 5 or 6 O at 1.79–2.23 Å, not counting any longer bonds; W–W contacts of 3.08 Å.
Volume 16.10 Å³/atom. Energy +6.4 meV/atom.

S22, with 22 atoms in the cell that was calculated:
P1; a 5.794, b 7.161, c 8.582, α 72.1, β 89.3, γ 90.0
Ba 0.513 0.053 0.081
Ba 0.529 0.020 0.607
Ba 0.008 0.512 0.755
Ba 0.002 0.540 0.218
Sn 0.503 0.570 0.456
W 0.506 0.577 0.984
W 0.014 0.970 0.354
W 0.019 0.983 0.836
O 0.783 0.790 0.939
O 0.249 0.796 0.948
O 0.791 0.168 0.803
O 0.189 0.711 0.443
O 0.002 0.975 0.145
O 0.028 0.933 0.643
O 0.829 0.169 0.362
O 0.243 0.171 0.804
O 0.282 0.098 0.347
O 0.742 0.790 0.430
O 0.511 0.627 0.197
O 0.505 0.636 0.761
O 0.273 0.404 0.030
O 0.736 0.401 0.027
Ba has 8 to 10 O at 2.57–3.16 Å (uncounted ones from 3.20); Sn has 3 O at 2.05–2.14 Å; W has 5 or 6 O at 1.79–2.16 Å, not counting any longer bonds.
Volume 15.41 Å³/atom. Energy +6.7 meV/atom.

S23, with 22 atoms in the cell that was calculated:
P1; a 7.207, b 7.644, c 7.667, α 68.8, β 86.6, γ 63.7
Ba 0.818 0.814 0.937
Ba 0.332 0.780 0.188
Ba 0.312 0.346 0.618
Ba 0.830 0.198 0.341
Sn 0.326 0.281 0.136
W 0.763 0.725 0.441
W 0.386 0.827 0.711
W 0.749 0.338 0.824
O 0.993 0.759 0.384
O 0.946 0.130 0.008
O 0.223 0.050 0.511
O 0.410 0.965 0.855
O 0.648 0.567 0.910
O 0.656 0.878 0.599
O 0.914 0.466 0.664
O 0.765 0.575 0.298
O 0.748 0.204 0.670
O 0.567 0.965 0.243
O 0.209 0.737 0.838
O 0.520 0.293 0.922
O 0.427 0.392 0.286
O 0.509 0.634 0.577
Ba has 6 or 8 O at 2.55–3.15 Å (uncounted ones from 3.23); Sn has 3 O at 1.98–2.13 Å; W has 5 or 6 O at 1.78–2.21 Å (uncounted ones from 2.30).
Volume 15.94 Å³/atom. Energy +7.2 meV/atom.

S66, with 44 atoms in the cell that was calculated:
P1; a 7.415, b 7.526, c 14.568, α 76.6, β 75.8, γ 85.3
Ba 0.436 0.638 0.387
Ba 0.668 0.444 0.886
Ba 0.390 0.766 0.648
Ba 0.772 0.404 0.162
Ba 0.281 0.674 0.106
Ba 0.620 0.266 0.635
Ba 0.921 0.961 0.368
Ba 0.957 0.935 0.875
Sn 0.145 0.327 0.585
Sn 0.338 0.184 0.096
W 0.453 0.004 0.876
W 0.980 0.480 0.355
W 0.891 0.761 0.626
W 0.743 0.893 0.134
W 0.147 0.419 0.918
W 0.400 0.120 0.421
O 0.929 0.747 0.092
O 0.763 0.959 0.583
O 0.662 0.151 0.814
O 0.148 0.662 0.310
O 0.202 0.336 0.432
O 0.375 0.225 0.939
O 0.235 0.923 0.962
O 0.841 0.428 0.476
O 0.723 0.586 0.682
O 0.547 0.748 0.185
O 0.015 0.308 0.285
O 0.382 0.003 0.767
O 0.570 0.279 0.345
O 0.321 0.565 0.835
O 0.500 0.395 0.079
O 0.361 0.481 0.578
O 0.052 0.718 0.522
O 0.707 0.049 0.028
O 0.338 0.107 0.557
O 0.128 0.377 0.054
O 0.549 0.916 0.445
O 0.948 0.571 0.933
O 0.795 0.028 0.210
O 0.013 0.797 0.711
O 0.589 0.803 0.912
O 0.805 0.618 0.301
O 0.270 0.021 0.359
O 0.053 0.272 0.864
Ba has 6 to 9 O at 2.54–3.14 Å (uncounted ones from 3.17); Sn has 3 O at 2.00–2.18 Å; W has 4 or 5 O at 1.76–2.28 Å, not counting any longer bonds.
Volume 17.42 Å³/atom. Energy +14.6 meV/atom.
By those neighbours, the Ba polyhedra share corners, edges and faces with one another and form a three-dimensional network; no two Sn share an anion; the W polyhedra share corners with one another and form isolated groups. All the bonds between cations and anions together form a three-dimensional network.

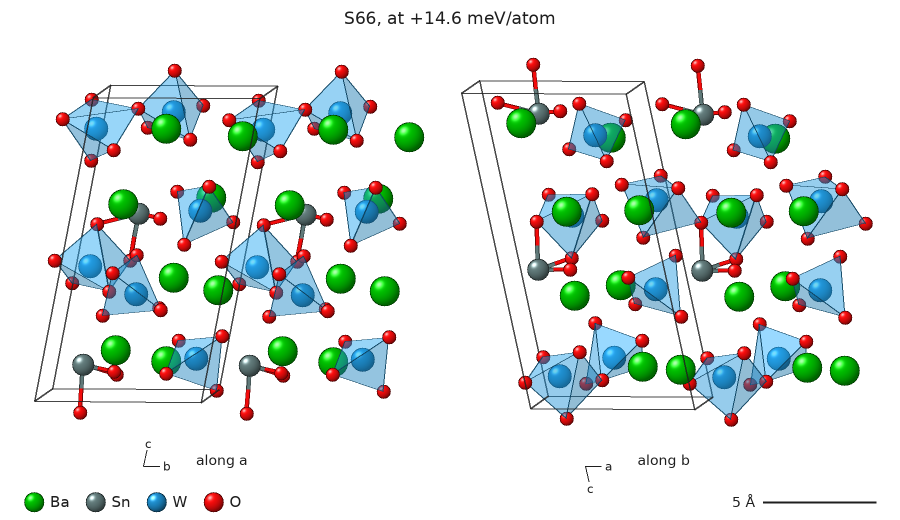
S66, at +14.6 meV/atom, seen along a (left) and along b (right), with its conventional cell outlined. Polyhedra are drawn round W, and the bonds of Ba are left out.

The lowest state's formation energy from the elements is -2.686 eV per atom. It lies at +59.7 meV/atom against the lowest mixture of the competing phases that were tried. At 0 K in this potential, Ba4SnW3O14 is unstable against decomposition into BaWO4, Ba3W2O9, BaSnO3 and Sn. In this potential, at 100, 200, 300, 450, 600, 750 and 900 K Ba4SnW3O14 is unstable, and would split into Ba3W2O9, BaSnO3, BaWO4 and Sn.
